# Thermoelectric transport: K2Tl2Ag2Sn9Au3Cl27, polymorph S6

The bands are VASP's, in r²SCAN, with a Hubbard U where the polymorph has one.

The nominal charges in K2Tl2Ag2Sn9Au3Cl27 are K +1, Tl +1, Ag +1, Sn +2, Au +1 and Cl -1.

## Thermoelectric transport in K2Tl2Ag2Sn9Au3Cl27 (S6)

The values are those of state S6, which stands for the polymorph. The bands, and any rates of scattering, are those of the calculation of the carriers.

### From the bands alone

The Seebeck coefficient S is the mean entropy that a carrier takes with it, over its charge. It depends on how the time between collisions changes with energy, and not on its size, so with few carriers, all of one kind, the bands nearly settle it. Rigid bands are filled to each doping. Two simple models show how much it hangs on the scattering: one time for all carriers, and a rate in proportion to the density of states, as sound waves give. σ/τ is the conductivity for each second of that one time. A mean S is tr(σS)/tr σ, in which each direction counts by its conductivity, so off-diagonal terms can put it outside the three entries shown. The second model's rate can turn the sign of S, which is that model's doing and no prediction. Where heat excites about as many carriers as the doping gives, electrons and holes cancel in S, which then hangs on the gap and on the ratio of their times.

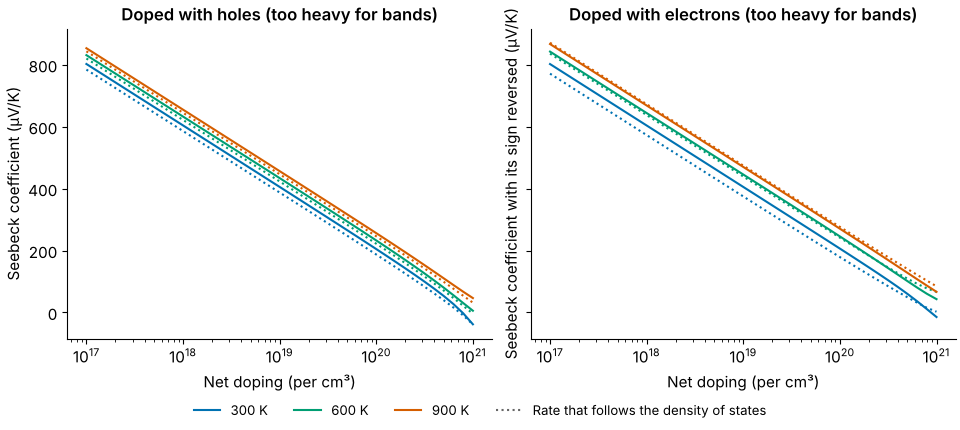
The Seebeck coefficient of K2Tl2Ag2Sn9Au3Cl27 (S6) from its bands alone, for grains side by side. Solid lines give every carrier the same time between collisions, and dotted ones a rate of scattering in proportion to the density of states. Where the carriers are too heavy for bands, the values are only formal.

With holes, which are too heavy for band transport, so that these are formal values, BoltzTraP2's sums give the following, with S in μV/K:

| T (K) | Net doping per cm³ | Fermi level into the band (eV) | S xx | S yy | S zz | Mean S | Mean S in the second model | σ/τ (S/(m s)) |
| --- | --- | --- | --- | --- | --- | --- | --- | --- |
| 300 | 10¹⁷ | −0.198 | +879 | +802 | +800 | +803 | +785 | 8.62×10¹⁴ |
| 300 | 3×10¹⁷ | −0.169 | +784 | +707 | +705 | +708 | +690 | 2.59×10¹⁵ |
| 300 | 10¹⁸ | −0.138 | +680 | +603 | +602 | +604 | +586 | 8.61×10¹⁵ |
| 300 | 3×10¹⁸ | −0.109 | +586 | +508 | +507 | +510 | +491 | 2.58×10¹⁶ |
| 300 | 10¹⁹ | −0.078 | +482 | +404 | +403 | +406 | +388 | 8.57×10¹⁶ |
| 300 | 3×10¹⁹ | −0.048 | +387 | +309 | +308 | +310 | +292 | 2.54×10¹⁷ |
| 300 | 10²⁰ | −0.013 | +282 | +203 | +202 | +205 | +187 | 8.13×10¹⁷ |
| 300 | 3×10²⁰ | +0.027 | +182 | +100 | +100 | +104 | +88 | 2.12×10¹⁸ |
| 300 | 10²¹ | +0.102 | +75 | −43 | −50 | −38 | −39 | 3.11×10¹⁸ |
| 600 | 10¹⁷ | −0.437 | +948 | +828 | +827 | +831 | +820 | 5.22×10¹⁴ |
| 600 | 3×10¹⁷ | −0.380 | +854 | +733 | +732 | +737 | +726 | 1.57×10¹⁵ |
| 600 | 10¹⁸ | −0.318 | +750 | +630 | +628 | +633 | +622 | 5.22×10¹⁵ |
| 600 | 3×10¹⁸ | −0.261 | +655 | +535 | +534 | +538 | +527 | 1.56×10¹⁶ |
| 600 | 10¹⁹ | −0.198 | +551 | +431 | +430 | +434 | +423 | 5.19×10¹⁶ |
| 600 | 3×10¹⁹ | −0.140 | +457 | +335 | +334 | +339 | +328 | 1.54×10¹⁷ |
| 600 | 10²⁰ | −0.074 | +353 | +229 | +228 | +233 | +222 | 4.89×10¹⁷ |
| 600 | 3×10²⁰ | −0.007 | +259 | +127 | +125 | +131 | +121 | 1.27×10¹⁸ |
| 600 | 10²¹ | +0.096 | +163 | −1 | −11 | +6 | −4 | 2.24×10¹⁸ |
| 900 | 10¹⁷ | −0.690 | +976 | +852 | +846 | +854 | +844 | 3.44×10¹⁴ |
| 900 | 3×10¹⁷ | −0.605 | +882 | +758 | +751 | +759 | +749 | 1.03×10¹⁵ |
| 900 | 10¹⁸ | −0.512 | +778 | +654 | +647 | +655 | +645 | 3.44×10¹⁵ |
| 900 | 3×10¹⁸ | −0.426 | +683 | +559 | +553 | +561 | +550 | 1.03×10¹⁶ |
| 900 | 10¹⁹ | −0.333 | +579 | +455 | +449 | +457 | +447 | 3.42×10¹⁶ |
| 900 | 3×10¹⁹ | −0.246 | +485 | +360 | +354 | +362 | +351 | 1.02×10¹⁷ |
| 900 | 10²⁰ | −0.150 | +380 | +255 | +248 | +256 | +246 | 3.25×10¹⁷ |
| 900 | 3×10²⁰ | −0.054 | +284 | +156 | +147 | +158 | +147 | 8.60×10¹⁷ |
| 900 | 10²¹ | +0.077 | +173 | +48 | +25 | +47 | +32 | 1.77×10¹⁸ |

With four different tenths of the k-points left out of the fit, the mean S at 300 K and 10¹⁹ holes per cm³ is +405.0, +404.8, +405.6 and +405.0.

With electrons, which are too heavy for band transport, so that these are formal values, BoltzTraP2's sums give the following, with S in μV/K:

| T (K) | Net doping per cm³ | Fermi level into the band (eV) | S xx | S yy | S zz | Mean S | Mean S in the second model | σ/τ (S/(m s)) |
| --- | --- | --- | --- | --- | --- | --- | --- | --- |
| 300 | 10¹⁷ | −0.194 | −808 | −798 | −807 | −802 | −771 | 8.83×10¹⁴ |
| 300 | 3×10¹⁷ | −0.165 | −713 | −703 | −713 | −708 | −677 | 2.65×10¹⁵ |
| 300 | 10¹⁸ | −0.134 | −610 | −600 | −609 | −604 | −573 | 8.83×10¹⁵ |
| 300 | 3×10¹⁸ | −0.106 | −515 | −505 | −514 | −509 | −478 | 2.64×10¹⁶ |
| 300 | 10¹⁹ | −0.074 | −411 | −401 | −410 | −406 | −375 | 8.77×10¹⁶ |
| 300 | 3×10¹⁹ | −0.045 | −317 | −306 | −315 | −311 | −281 | 2.60×10¹⁷ |
| 300 | 10²⁰ | −0.010 | −214 | −200 | −211 | −206 | −179 | 8.24×10¹⁷ |
| 300 | 3×10²⁰ | +0.029 | −122 | −98 | −112 | −109 | −89 | 2.12×10¹⁸ |
| 300 | 10²¹ | +0.100 | −72 | +51 | +35 | +15 | −3 | 3.34×10¹⁸ |
| 600 | 10¹⁷ | −0.434 | −895 | −826 | −832 | −843 | −836 | 5.34×10¹⁴ |
| 600 | 3×10¹⁷ | −0.378 | −801 | −731 | −738 | −748 | −741 | 1.60×10¹⁵ |
| 600 | 10¹⁸ | −0.315 | −697 | −627 | −634 | −644 | −638 | 5.34×10¹⁵ |
| 600 | 3×10¹⁸ | −0.258 | −602 | −533 | −539 | −550 | −543 | 1.60×10¹⁶ |
| 600 | 10¹⁹ | −0.196 | −499 | −429 | −435 | −446 | −439 | 5.31×10¹⁶ |
| 600 | 3×10¹⁹ | −0.138 | −405 | −333 | −340 | −351 | −345 | 1.57×10¹⁷ |
| 600 | 10²⁰ | −0.072 | −303 | −227 | −233 | −246 | −242 | 5.03×10¹⁷ |
| 600 | 3×10²⁰ | −0.006 | −216 | −124 | −130 | −148 | −150 | 1.33×10¹⁸ |
| 600 | 10²¹ | +0.097 | −138 | +7 | +11 | −43 | −66 | 2.73×10¹⁸ |
| 900 | 10¹⁷ | −0.687 | −929 | −846 | −845 | −867 | −871 | 3.82×10¹⁴ |
| 900 | 3×10¹⁷ | −0.601 | −834 | −751 | −750 | −772 | −777 | 1.15×10¹⁵ |
| 900 | 10¹⁸ | −0.508 | −730 | −648 | −647 | −669 | −673 | 3.82×10¹⁵ |
| 900 | 3×10¹⁸ | −0.423 | −636 | −553 | −552 | −574 | −578 | 1.14×10¹⁶ |
| 900 | 10¹⁹ | −0.329 | −532 | −449 | −448 | −470 | −475 | 3.80×10¹⁶ |
| 900 | 3×10¹⁹ | −0.243 | −437 | −354 | −353 | −375 | −380 | 1.13×10¹⁷ |
| 900 | 10²⁰ | −0.146 | −334 | −248 | −246 | −271 | −277 | 3.64×10¹⁷ |
| 900 | 3×10²⁰ | −0.050 | −240 | −149 | −145 | −174 | −183 | 9.89×10¹⁷ |
| 900 | 10²¹ | +0.085 | −130 | −34 | −13 | −67 | −85 | 2.33×10¹⁸ |

With four different tenths of the k-points left out of the fit, the mean S at 300 K and 10¹⁹ electrons per cm³ is −405.1, −405.6, −405.0 and −404.2.

### Limits

The error bar on a Seebeck coefficient from the bands alone is its largest change when a tenth of the k-points is left out of the fit. That covers the sampling alone, and not the functional or the model. Spin–orbit coupling is left out of S6, though heavy elements make up much of a band edge in the run that relaxed the cell, so that side's mass is uncertain. No power factor is given for holes. The holes' conductivity mass is over 3 electron masses, so they would go only about an atomic spacing between collisions, and band transport doesn't describe them. No power factor is given for electrons. The electrons' conductivity mass is over 3 electron masses, so they would go only about an atomic spacing between collisions, and band transport doesn't describe them. The holes are so heavy that they may hop, and the Seebeck coefficient of a band then doesn't apply. The electrons are so heavy that they may hop, and the Seebeck coefficient of a band then doesn't apply. The bands are taken as rigid, and as they are at 0 K. Whether the crystal can be doped so far, or survives these temperatures, isn't decided here.
